# Optical properties: Tl4Bi3Sb13, polymorph F2

Tl4Bi3Sb13 is treated as an alloy, with no charges.

Values are for ordering F2-48 (Cm) alone. It stands for 41% of this polymorph's weight at 300 K, which includes any orderings that have no DFT of their own.



### Set-up

The cell has 60 atoms, and these vectors in Å, which fix the axes x, y and z and all fractional coordinates: a₁ = (0.0000, -4.3536, 0.0000); a₂ = (-11.2052, 2.1768, 0.0000); a₃ = (-4.7486, 2.1768, -39.0820). The ground state is that of r²SCAN+rVV10 in VASP, at 600 eV on a 6×2×1 mesh, with 918 valence electrons.

```
       N       E                     dE             d eps       ncg     rms          rms(c)
DAV:   1    -0.214704625488E+04   -0.21470E+04   -0.40095E+01 13710   0.102E+02    0.806E+00
DAV:   2    -0.286631157945E+04   -0.71927E+03   -0.64125E+02 16410   0.292E+02    0.468E+01
DAV:   3    -0.214010475639E+04    0.72621E+03   -0.43634E+02 16530   0.112E+02    0.832E+00
DAV:   4    -0.214029234190E+04   -0.18759E+00   -0.75471E+01 16650   0.467E+01    0.403E+00
DAV:   5    -0.213942689148E+04    0.86545E+00   -0.22572E+01 16395   0.282E+01    0.280E+00
DAV:   6    -0.213924277115E+04    0.18412E+00   -0.33682E+00 15705   0.138E+01    0.198E+00
DAV:   7    -0.213918455523E+04    0.58216E-01   -0.87660E-01 16065   0.825E+00    0.146E+00
DAV:   8    -0.213911408989E+04    0.70465E-01   -0.25568E-01 15780   0.951E+00    0.852E-01
DAV:   9    -0.213909443989E+04    0.19650E-01   -0.26733E-01 16425   0.721E+00    0.294E-01
DAV:  10    -0.213910138450E+04   -0.69446E-02   -0.96197E-02 15915   0.454E+00    0.222E-01
DAV:  11    -0.213910445673E+04   -0.30722E-02   -0.32544E-02 15735   0.189E+00    0.224E-01
DAV:  12    -0.213910501814E+04   -0.56141E-03   -0.70579E-03 15255   0.845E-01    0.183E-01
DAV:  13    -0.213910512599E+04   -0.10785E-03   -0.20259E-03 16155   0.991E-01    0.906E-02
DAV:  14    -0.213910510692E+04    0.19069E-04   -0.12434E-03 15450   0.692E-01    0.373E-02
DAV:  15    -0.213910512623E+04   -0.19305E-04   -0.44020E-04 14535   0.305E-01    0.283E-02
DAV:  16    -0.213910512972E+04   -0.34939E-05   -0.15275E-04  9930   0.144E-01
   1 F= -.21391051E+04 E0= -.21390823E+04  d E =-.455713E-01
```

Its density was then held while many empty bands were found on other meshes. ε₂ is the sum of the squared dipoles of all the vertical transitions at each energy, broadened by Gaussians of 0.2 eV, and ε₁ follows from it by the Kramers–Kronig relation. This treats electrons and holes as independent, so it has no excitons, no local fields and no transitions that need a phonon. These are the optical run's main settings.

```
ENCUT = 600
NBANDS = 975
ISMEAR = 0
SIGMA = 0.2
METAGGA = R2SCAN
LUSE_VDW = True
BPARAM = 11.95
CPARAM = 0.0093
ICHARG = 11
LOPTICS = True
OMEGAMAX = 120
NEDOS = 12001
CSHIFT = 0.01
```

### Convergence

Bands cross the Fermi level, so there is no gap, and the free electrons screen light with a plasma energy ωp, which their velocities at the Fermi level set. The run has no spin. Magnetic order or a larger cell, which it doesn't allow, could open a gap. A run is complete up to its top band's lowest level, measured from the Fermi level, and VASP rounds the number of bands up to suit its processors.

On the 2×2×2 mesh VASP gives this tensor of ωp², in eV²:

```
 plasma frequency squared (from intraband transitions)
       0.000      -0.000       0.000
      -0.000       0.000      -0.000
       0.000      -0.000       0.000
```

On the 3×2×2 mesh VASP gives this tensor of ωp², in eV²:

```
 plasma frequency squared (from intraband transitions)
       0.269      -0.000      -0.033
      -0.000       0.947       0.000
      -0.033       0.000       0.030
```

On the 4×2×2 mesh VASP gives this tensor of ωp², in eV²:

```
 plasma frequency squared (from intraband transitions)
       0.121      -0.000      -0.007
      -0.000       2.936       0.000
      -0.007       0.000       0.069
```

| Mesh | Distinct points | Bands | Complete to (eV) | ωp² along x (eV²) | Along y | Along z |
| --- | --- | --- | --- | --- | --- | --- |
| 2×2×2 | 6 | 990 | 20.57 | 0.00 | 0.00 | 0.00 |
| 3×2×2 | 8 | 990 | 20.84 | 0.27 | 0.95 | 0.03 |
| 4×2×2 | 10 | 990 | 20.62 | 0.12 | 2.94 | 0.07 |

A metal's sums are rough, so the meshes are averaged. Symmetry cancels the velocity at every point of the 2×2×2 mesh, so its ωp² is left out of the mean, and it takes the others'. The free electrons add −ωp² / (ω (ω + iγ)) to the tensor, with an assumed damping γ of 0.1 eV. VASP's mean ωp² is 0.729 eV², whose root is 0.85 eV.

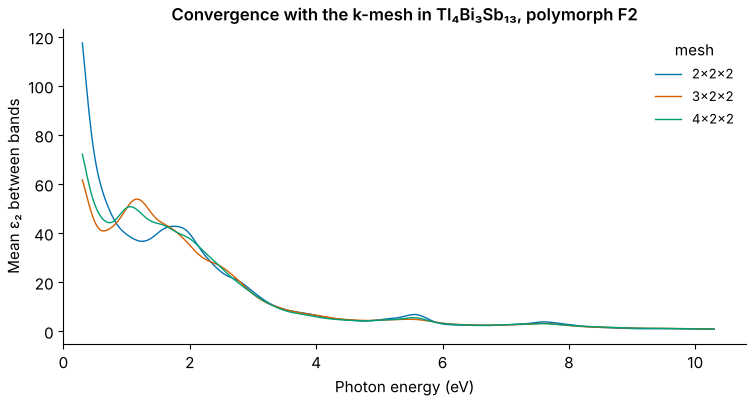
Ordering F2-48 (Cm). The mean ε₂ of transitions between bands on each k-mesh, as calculated, with no shift and no further smoothing.

### The spectrum

 These are rows of VASP's imaginary part, every 0.1 eV and then every 0.5, on the 4×2×2 mesh, which has only the transitions between bands.

```
  frequency dependent IMAGINARY DIELECTRIC FUNCTION (independent particle, no local field effects) density-density
     E(ev)      X         Y         Z
    0.100000   45.079200   28.417674   86.873642
    0.200000   65.562470   40.409021  123.466681
    0.300000   64.162935   38.267692  114.056694
    0.400000   56.791009   33.716501   90.320351
    0.500000   51.750008   32.217372   70.226767
    0.600000   50.311913   32.941106   56.112302
    0.700000   52.092188   34.521748   46.436809
    0.800000   57.080526   36.921788   40.683360
    0.900000   64.018535   40.580401   38.471192
    1.000000   67.871092   44.713901   38.305844
    1.100000   65.639252   47.421840   38.598927
    1.200000   60.065568   47.421276   38.754897
    1.300000   54.910626   45.209044   38.983506
    1.400000   51.631930   42.851258   39.564275
    1.500000   49.639592   41.744378   40.283213
    1.600000   47.687600   41.047005   40.539892
    1.700000   45.626353   39.416964   40.034326
    1.800000   44.192239   37.276176   39.192544
    1.900000   42.892983   35.837538   38.505824
    2.000000   40.256913   35.013623   37.815901
    2.100000   36.232803   33.806268   36.707685
    2.200000   32.128646   31.758326   35.334008
    2.300000   28.608472   29.213312   34.121829
    2.400000   25.431921   26.538679   32.873905
    2.500000   22.421180   23.756513   31.171181
    2.600000   19.830793   20.975903   29.137990
    2.700000   17.857900   18.484631   26.970899
    2.800000   16.261821   16.436966   24.522225
    2.900000   14.822328   14.786420   21.696443
    3.000000   13.570581   13.420513   18.741443
    3.100000   12.404808   12.211245   15.999200
    3.200000   11.146440   11.045805   13.680699
    3.300000    9.849098    9.919569   11.922182
    3.400000    8.661929    8.865209   10.681235
    3.500000    7.707676    7.937195    9.735247
    3.600000    7.102374    7.247781    8.893468
    3.700000    6.798748    6.839449    8.066654
    3.800000    6.536113    6.616407    7.258870
    3.900000    6.102116    6.392486    6.542846
    4.000000    5.552208    6.039288    5.991368
    4.100000    5.085694    5.593549    5.607368
    4.200000    4.793648    5.161784    5.316387
    4.300000    4.631920    4.831985    5.041094
    4.400000    4.522971    4.636066    4.766281
    4.500000    4.412053    4.508546    4.529608
    4.600000    4.295345    4.377464    4.361455
    4.700000    4.230175    4.257405    4.255122
    4.800000    4.295554    4.205035    4.205937
    4.900000    4.505132    4.256595    4.236563
    5.000000    4.763070    4.379057    4.343536
    5.100000    4.961456    4.492086    4.440135
    5.200000    5.132450    4.581923    4.449954
    5.300000    5.460403    4.763139    4.429366
    5.400000    6.000039    5.162512    4.451111
    5.500000    6.366844    5.664942    4.451663
    5.600000    6.058820    5.852342    4.318482
    5.700000    5.126990    5.414609    4.041537
    5.800000    4.127307    4.547834    3.721951
    5.900000    3.458221    3.694815    3.466801
    6.000000    3.084235    3.085999    3.310159
    6.100000    2.834992    2.699158    3.226674
    6.200000    2.647103    2.448671    3.165610
    6.300000    2.500966    2.284959    3.089969
    6.400000    2.371685    2.181291    3.013582
    6.500000    2.266047    2.119543    2.980051
    6.600000    2.205362    2.093380    2.999118
    6.700000    2.200839    2.110113    3.029388
    6.800000    2.254319    2.174661    3.042041
    6.900000    2.349328    2.274342    3.060368
    7.000000    2.450935    2.398164    3.102843
    7.100000    2.525618    2.536191    3.139042
    7.200000    2.568065    2.674461    3.143924
    7.300000    2.608000    2.815268    3.140778
    7.400000    2.688577    2.954635    3.172191
    7.500000    2.815858    3.045496    3.252591
    7.600000    2.889141    3.027839    3.308390
    7.700000    2.790717    2.895915    3.225819
    7.800000    2.574591    2.714284    3.001950
    7.900000    2.375180    2.540860    2.727638
    8.000000    2.215648    2.368310    2.463366
    8.100000    2.064887    2.183058    2.239912
    8.200000    1.937647    2.011816    2.090937
    8.300000    1.843835    1.880523    2.009754
    8.400000    1.753250    1.779440    1.932425
    8.500000    1.651582    1.678337    1.814630
    8.600000    1.549829    1.561635    1.684797
    8.700000    1.446405    1.437438    1.587245
    8.800000    1.342040    1.324411    1.525137
    8.900000    1.249428    1.240886    1.473212
    9.000000    1.170137    1.191653    1.414497
    9.100000    1.104792    1.171013    1.356865
    9.200000    1.065624    1.169149    1.315440
    9.300000    1.058255    1.172468    1.290332
    9.400000    1.065413    1.169747    1.262793
    9.500000    1.060193    1.154211    1.215692
    9.600000    1.032312    1.128083    1.156767
    9.700000    0.989520    1.102009    1.103387
    9.800000    0.941954    1.079927    1.057443
    9.900000    0.897146    1.048509    1.011900
   10.000000    0.862974    0.991870    0.967209
   10.100000    0.846746    0.918030    0.931102
   10.200000    0.846436    0.850773    0.907765
   10.300000    0.847342    0.799215    0.893265
   10.500000    0.808392    0.724858    0.858179
   11.000000    0.678765    0.604618    0.722845
   11.500000    0.629409    0.583553    0.702951
   12.000000    0.593616    0.631111    0.662139
   12.500000    0.607173    0.643613    0.664569
   13.000000    0.583906    0.617998    0.616737
   13.500000    0.520528    0.555140    0.546984
   14.000000    0.487105    0.456182    0.484086
   14.500000    0.456593    0.423180    0.466393
   15.000000    0.421314    0.408624    0.421127
   15.500000    0.405323    0.399009    0.394868
   16.000000    0.358403    0.362761    0.339014
   16.500000    0.313894    0.305987    0.316208
   17.000000    0.281350    0.274378    0.289220
   17.500000    0.267170    0.274974    0.273093
   18.000000    0.247385    0.254377    0.246794
   18.500000    0.215726    0.215523    0.212457
   19.000000    0.178845    0.209372    0.188470
   19.500000    0.159027    0.182275    0.177841
   20.000000    0.151840    0.159336    0.158983
   20.500000    0.136249    0.138800    0.137253
```

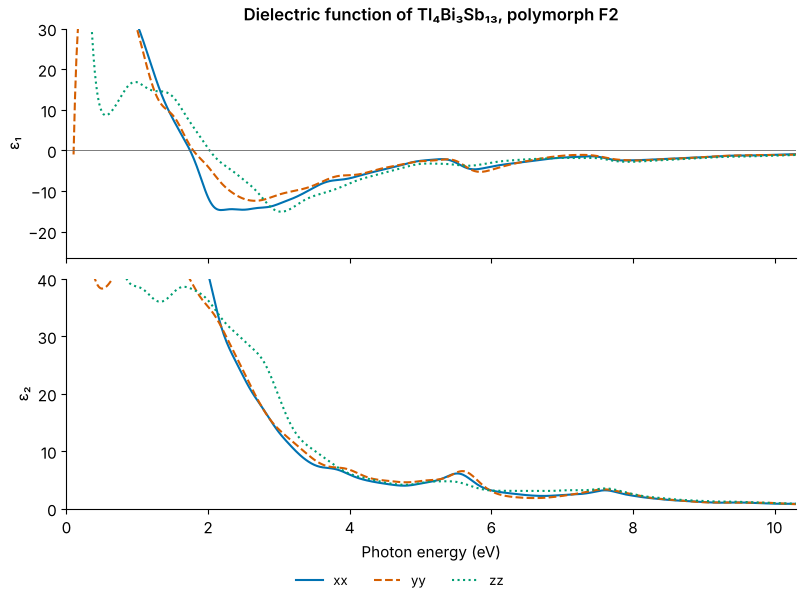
Ordering F2-48 (Cm). The real (top) and imaginary (bottom) diagonal parts of the dielectric tensor from independent transitions in r²SCAN+rVV10, with the free electrons' term. It is drawn from 0.1 eV, with the scales cut.

The table gives the tensor that results, in the axes above, each value as a mean over 0.02 eV. The complex index is n + ik = √ε, the absorption coefficient is α = 4πk/λ, and the reflectance face on is |(√ε − 1)/(√ε + 1)|². In the table n, k and α are those of the mean of the tensor's diagonal, and R is the mean over its three principal polarisations.

| Energy (eV) | ε₁ xx | ε₁ yy | ε₁ zz | ε₂ xx | ε₂ yy | ε₂ zz | n | k | α (1/µm) | R (%) |
| --- | --- | --- | --- | --- | --- | --- | --- | --- | --- | --- |
| 0.2 | 95.70 | 37.08 | 125.19 | 78.87 | 59.76 | 155.55 | 10.402 | 4.713 | 9.55 | 71.5 |
| 0.3 | 65.02 | 41.32 | 53.24 | 73.63 | 46.43 | 138.53 | 8.789 | 4.904 | 14.91 | 69.5 |
| 0.4 | 49.74 | 42.41 | 19.35 | 62.09 | 40.06 | 103.80 | 7.591 | 4.522 | 18.33 | 67.4 |
| 0.5 | 43.96 | 43.17 | 9.50 | 53.66 | 38.32 | 75.86 | 6.956 | 4.022 | 20.38 | 65.6 |
| 0.6 | 41.65 | 42.71 | 8.99 | 49.84 | 39.18 | 58.11 | 6.678 | 3.672 | 22.33 | 64.1 |
| 0.7 | 39.35 | 41.13 | 11.23 | 48.86 | 41.15 | 47.44 | 6.544 | 3.501 | 24.84 | 62.9 |
| 0.8 | 36.91 | 38.72 | 14.16 | 48.77 | 43.76 | 41.51 | 6.470 | 3.453 | 28.00 | 62.2 |
| 0.9 | 34.53 | 35.12 | 16.39 | 49.85 | 46.92 | 39.17 | 6.415 | 3.532 | 32.22 | 62.0 |
| 1.0 | 30.97 | 29.67 | 16.77 | 51.81 | 49.66 | 38.66 | 6.292 | 3.712 | 37.62 | 62.3 |
| 1.1 | 26.15 | 23.01 | 15.76 | 53.24 | 50.44 | 38.04 | 6.067 | 3.894 | 43.41 | 62.6 |
| 1.2 | 20.86 | 16.78 | 14.83 | 53.57 | 48.87 | 36.87 | 5.793 | 4.008 | 48.75 | 62.5 |
| 1.3 | 15.76 | 12.43 | 14.58 | 52.78 | 45.81 | 36.07 | 5.539 | 4.052 | 53.39 | 62.3 |
| 1.4 | 11.41 | 10.26 | 14.37 | 51.24 | 43.15 | 36.37 | 5.349 | 4.074 | 57.81 | 62.2 |
| 1.5 | 7.85 | 8.70 | 13.27 | 49.65 | 42.19 | 37.51 | 5.205 | 4.141 | 62.96 | 62.5 |
| 1.6 | 4.65 | 6.01 | 10.98 | 48.28 | 41.97 | 38.48 | 5.036 | 4.260 | 69.09 | 63.0 |
| 1.7 | 1.53 | 2.55 | 8.18 | 47.18 | 40.80 | 38.58 | 4.820 | 4.376 | 75.40 | 63.6 |
| 1.8 | -2.14 | -0.24 | 5.57 | 46.37 | 38.66 | 38.09 | 4.589 | 4.472 | 81.58 | 64.1 |
| 1.9 | -6.91 | -2.15 | 3.04 | 44.73 | 36.68 | 37.39 | 4.338 | 4.564 | 87.89 | 64.7 |
| 2.0 | -11.59 | -4.02 | 0.50 | 40.93 | 35.17 | 36.27 | 4.047 | 4.628 | 93.81 | 65.4 |
| 2.1 | -14.21 | -6.21 | -1.68 | 35.71 | 33.53 | 34.67 | 3.744 | 4.625 | 98.43 | 65.9 |
| 2.2 | -14.68 | -8.29 | -3.25 | 31.12 | 31.34 | 32.98 | 3.482 | 4.568 | 101.85 | 66.2 |
| 2.3 | -14.49 | -9.87 | -4.48 | 27.91 | 28.89 | 31.62 | 3.270 | 4.506 | 105.05 | 66.3 |
| 2.4 | -14.53 | -11.05 | -5.79 | 25.41 | 26.41 | 30.49 | 3.074 | 4.462 | 108.54 | 66.6 |
| 2.5 | -14.61 | -11.90 | -7.20 | 22.97 | 23.89 | 29.34 | 2.876 | 4.417 | 111.91 | 67.1 |
| 2.6 | -14.43 | -12.34 | -8.63 | 20.70 | 21.39 | 28.21 | 2.687 | 4.361 | 114.92 | 67.5 |
| 2.7 | -14.17 | -12.38 | -10.35 | 18.79 | 19.02 | 27.04 | 2.507 | 4.311 | 117.98 | 68.0 |
| 2.8 | -14.04 | -12.06 | -12.42 | 16.97 | 16.89 | 25.30 | 2.312 | 4.264 | 121.02 | 68.7 |
| 2.9 | -13.75 | -11.48 | -14.20 | 15.05 | 15.15 | 22.65 | 2.102 | 4.190 | 123.17 | 69.3 |
| 3.0 | -13.15 | -10.88 | -15.04 | 13.30 | 13.80 | 19.47 | 1.903 | 4.080 | 124.05 | 69.7 |
| 3.1 | -12.47 | -10.41 | -14.90 | 11.85 | 12.68 | 16.42 | 1.729 | 3.947 | 124.03 | 69.9 |
| 3.2 | -11.79 | -10.03 | -14.03 | 10.53 | 11.61 | 13.92 | 1.581 | 3.801 | 123.29 | 69.9 |
| 3.3 | -10.98 | -9.65 | -12.88 | 9.32 | 10.56 | 12.18 | 1.464 | 3.649 | 122.05 | 69.7 |
| 3.4 | -10.07 | -9.19 | -11.88 | 8.34 | 9.51 | 11.03 | 1.374 | 3.503 | 120.71 | 69.3 |
| 3.5 | -9.11 | -8.56 | -11.18 | 7.63 | 8.53 | 10.13 | 1.303 | 3.364 | 119.33 | 68.6 |
| 3.6 | -8.23 | -7.79 | -10.64 | 7.24 | 7.79 | 9.25 | 1.252 | 3.233 | 117.97 | 67.6 |
| 3.7 | -7.62 | -7.01 | -10.13 | 7.09 | 7.35 | 8.36 | 1.218 | 3.121 | 117.03 | 66.5 |
| 3.8 | -7.33 | -6.44 | -9.55 | 6.89 | 7.19 | 7.47 | 1.186 | 3.030 | 116.69 | 65.7 |
| 3.9 | -7.16 | -6.17 | -8.86 | 6.48 | 7.08 | 6.68 | 1.144 | 2.950 | 116.62 | 65.4 |
| 4.0 | -6.86 | -6.10 | -8.11 | 5.93 | 6.78 | 6.08 | 1.092 | 2.867 | 116.22 | 65.3 |
| 4.1 | -6.41 | -5.96 | -7.42 | 5.43 | 6.26 | 5.68 | 1.044 | 2.773 | 115.22 | 64.8 |
| 4.2 | -5.92 | -5.63 | -6.85 | 5.05 | 5.71 | 5.38 | 1.007 | 2.673 | 113.80 | 63.9 |
| 4.3 | -5.45 | -5.15 | -6.37 | 4.77 | 5.29 | 5.10 | 0.982 | 2.573 | 112.16 | 62.7 |
| 4.4 | -5.02 | -4.67 | -5.91 | 4.55 | 5.05 | 4.81 | 0.969 | 2.478 | 110.49 | 61.3 |
| 4.5 | -4.61 | -4.28 | -5.44 | 4.35 | 4.90 | 4.55 | 0.963 | 2.388 | 108.93 | 59.7 |
| 4.6 | -4.20 | -3.94 | -4.97 | 4.18 | 4.77 | 4.35 | 0.963 | 2.302 | 107.31 | 57.9 |
| 4.7 | -3.75 | -3.60 | -4.49 | 4.04 | 4.65 | 4.21 | 0.972 | 2.212 | 105.38 | 55.8 |
| 4.8 | -3.27 | -3.23 | -4.02 | 4.02 | 4.60 | 4.17 | 1.004 | 2.125 | 103.36 | 53.0 |
| 4.9 | -2.85 | -2.89 | -3.59 | 4.16 | 4.67 | 4.27 | 1.060 | 2.058 | 102.20 | 50.0 |
| 5.0 | -2.56 | -2.67 | -3.32 | 4.39 | 4.82 | 4.47 | 1.124 | 2.028 | 102.75 | 47.9 |
| 5.1 | -2.38 | -2.56 | -3.24 | 4.61 | 4.95 | 4.66 | 1.171 | 2.024 | 104.63 | 46.8 |
| 5.2 | -2.24 | -2.45 | -3.25 | 4.84 | 5.03 | 4.75 | 1.204 | 2.024 | 106.68 | 46.2 |
| 5.3 | -2.14 | -2.28 | -3.29 | 5.21 | 5.20 | 4.77 | 1.247 | 2.031 | 109.09 | 45.8 |
| 5.4 | -2.34 | -2.20 | -3.38 | 5.75 | 5.64 | 4.78 | 1.297 | 2.079 | 113.76 | 46.3 |
| 5.5 | -3.03 | -2.57 | -3.56 | 6.12 | 6.26 | 4.69 | 1.305 | 2.181 | 121.56 | 48.6 |
| 5.6 | -3.94 | -3.54 | -3.74 | 5.92 | 6.54 | 4.42 | 1.228 | 2.291 | 130.01 | 52.3 |
| 5.7 | -4.56 | -4.63 | -3.77 | 5.14 | 6.06 | 4.00 | 1.082 | 2.343 | 135.35 | 56.1 |
| 5.8 | -4.63 | -5.23 | -3.61 | 4.25 | 4.99 | 3.60 | 0.926 | 2.312 | 135.91 | 58.9 |
| 5.9 | -4.34 | -5.20 | -3.32 | 3.59 | 3.88 | 3.32 | 0.809 | 2.223 | 132.95 | 60.2 |
| 6.0 | -3.99 | -4.79 | -3.02 | 3.19 | 3.05 | 3.17 | 0.741 | 2.117 | 128.76 | 60.1 |
| 6.1 | -3.68 | -4.27 | -2.76 | 2.95 | 2.54 | 3.13 | 0.711 | 2.019 | 124.80 | 59.2 |
| 6.2 | -3.41 | -3.78 | -2.57 | 2.77 | 2.24 | 3.12 | 0.700 | 1.935 | 121.61 | 58.0 |
| 6.3 | -3.19 | -3.35 | -2.43 | 2.63 | 2.06 | 3.11 | 0.697 | 1.864 | 119.05 | 56.6 |
| 6.4 | -2.99 | -2.97 | -2.30 | 2.49 | 1.95 | 3.10 | 0.698 | 1.800 | 116.75 | 55.1 |
| 6.5 | -2.77 | -2.63 | -2.19 | 2.37 | 1.88 | 3.11 | 0.705 | 1.739 | 114.59 | 53.3 |
| 6.6 | -2.54 | -2.31 | -2.11 | 2.28 | 1.85 | 3.12 | 0.718 | 1.684 | 112.63 | 51.3 |
| 6.7 | -2.30 | -2.00 | -2.05 | 2.23 | 1.87 | 3.12 | 0.737 | 1.631 | 110.79 | 48.9 |
| 6.8 | -2.08 | -1.72 | -1.97 | 2.24 | 1.95 | 3.10 | 0.767 | 1.585 | 109.24 | 46.1 |
| 6.9 | -1.90 | -1.49 | -1.89 | 2.30 | 2.07 | 3.12 | 0.805 | 1.551 | 108.50 | 43.4 |
| 7.0 | -1.77 | -1.31 | -1.84 | 2.38 | 2.23 | 3.19 | 0.846 | 1.535 | 108.92 | 41.4 |
| 7.1 | -1.67 | -1.19 | -1.86 | 2.44 | 2.41 | 3.23 | 0.879 | 1.532 | 110.24 | 40.1 |
| 7.2 | -1.59 | -1.11 | -1.88 | 2.51 | 2.61 | 3.22 | 0.907 | 1.533 | 111.84 | 39.3 |
| 7.3 | -1.49 | -1.09 | -1.86 | 2.61 | 2.83 | 3.22 | 0.939 | 1.538 | 113.79 | 38.6 |
| 7.4 | -1.44 | -1.17 | -1.84 | 2.80 | 3.08 | 3.29 | 0.978 | 1.562 | 117.18 | 38.4 |
| 7.5 | -1.54 | -1.39 | -1.91 | 3.06 | 3.29 | 3.43 | 1.006 | 1.621 | 123.24 | 39.5 |
| 7.6 | -1.87 | -1.73 | -2.16 | 3.21 | 3.37 | 3.53 | 0.989 | 1.702 | 131.14 | 42.3 |
| 7.7 | -2.25 | -2.07 | -2.48 | 3.07 | 3.25 | 3.43 | 0.921 | 1.765 | 137.74 | 45.8 |
| 7.8 | -2.44 | -2.29 | -2.71 | 2.76 | 3.01 | 3.16 | 0.835 | 1.783 | 140.96 | 49.0 |
| 7.9 | -2.46 | -2.41 | -2.80 | 2.48 | 2.76 | 2.85 | 0.761 | 1.771 | 141.78 | 51.2 |
| 8.0 | -2.43 | -2.47 | -2.80 | 2.27 | 2.50 | 2.55 | 0.698 | 1.747 | 141.68 | 52.9 |
| 8.1 | -2.39 | -2.47 | -2.72 | 2.07 | 2.24 | 2.29 | 0.643 | 1.714 | 140.73 | 54.4 |
| 8.2 | -2.31 | -2.40 | -2.60 | 1.91 | 2.00 | 2.10 | 0.599 | 1.672 | 138.96 | 55.2 |
| 8.3 | -2.23 | -2.29 | -2.48 | 1.78 | 1.83 | 1.97 | 0.570 | 1.631 | 137.22 | 55.5 |
| 8.4 | -2.16 | -2.19 | -2.41 | 1.66 | 1.70 | 1.86 | 0.544 | 1.596 | 135.87 | 55.9 |
| 8.5 | -2.07 | -2.10 | -2.32 | 1.54 | 1.59 | 1.73 | 0.519 | 1.561 | 134.46 | 56.2 |
| 8.6 | -1.98 | -2.03 | -2.22 | 1.45 | 1.49 | 1.61 | 0.498 | 1.524 | 132.86 | 56.4 |
| 8.7 | -1.89 | -1.95 | -2.11 | 1.38 | 1.38 | 1.53 | 0.479 | 1.488 | 131.22 | 56.5 |
| 8.8 | -1.82 | -1.85 | -2.01 | 1.30 | 1.27 | 1.46 | 0.463 | 1.452 | 129.50 | 56.4 |
| 8.9 | -1.74 | -1.73 | -1.93 | 1.23 | 1.18 | 1.40 | 0.449 | 1.416 | 127.69 | 56.2 |
| 9.0 | -1.66 | -1.61 | -1.85 | 1.16 | 1.13 | 1.34 | 0.438 | 1.378 | 125.72 | 55.8 |
| 9.1 | -1.56 | -1.50 | -1.76 | 1.09 | 1.10 | 1.28 | 0.432 | 1.339 | 123.52 | 55.1 |
| 9.2 | -1.45 | -1.41 | -1.66 | 1.06 | 1.09 | 1.25 | 0.434 | 1.302 | 121.37 | 53.7 |
| 9.3 | -1.35 | -1.33 | -1.58 | 1.06 | 1.08 | 1.24 | 0.443 | 1.272 | 119.89 | 52.1 |
| 9.4 | -1.29 | -1.28 | -1.54 | 1.08 | 1.08 | 1.23 | 0.451 | 1.254 | 119.43 | 50.9 |
| 9.5 | -1.26 | -1.24 | -1.51 | 1.09 | 1.08 | 1.20 | 0.452 | 1.241 | 119.53 | 50.4 |
| 9.6 | -1.25 | -1.20 | -1.48 | 1.06 | 1.06 | 1.16 | 0.446 | 1.228 | 119.45 | 50.4 |
| 9.7 | -1.23 | -1.16 | -1.44 | 1.02 | 1.05 | 1.11 | 0.438 | 1.210 | 119.00 | 50.3 |
| 9.8 | -1.19 | -1.13 | -1.39 | 0.97 | 1.05 | 1.07 | 0.432 | 1.194 | 118.55 | 50.2 |
| 9.9 | -1.15 | -1.14 | -1.35 | 0.92 | 1.04 | 1.03 | 0.423 | 1.178 | 118.22 | 50.4 |
| 10.0 | -1.08 | -1.15 | -1.30 | 0.88 | 0.99 | 0.98 | 0.409 | 1.160 | 117.52 | 50.8 |
| 10.1 | -1.01 | -1.13 | -1.24 | 0.86 | 0.91 | 0.93 | 0.397 | 1.134 | 116.11 | 50.9 |
| 10.2 | -0.96 | -1.08 | -1.18 | 0.86 | 0.84 | 0.90 | 0.391 | 1.107 | 114.42 | 50.4 |
| 10.5 | -0.90 | -0.91 | -1.04 | 0.81 | 0.73 | 0.85 | 0.381 | 1.046 | 111.34 | 49.3 |
| 11.0 | -0.68 | -0.69 | -0.82 | 0.69 | 0.61 | 0.72 | 0.363 | 0.928 | 103.43 | 46.6 |
| 11.5 | -0.53 | -0.44 | -0.62 | 0.63 | 0.58 | 0.67 | 0.381 | 0.821 | 95.72 | 40.9 |
| 12.0 | -0.33 | -0.27 | -0.43 | 0.58 | 0.60 | 0.66 | 0.425 | 0.723 | 87.99 | 33.4 |
| 12.5 | -0.27 | -0.24 | -0.39 | 0.60 | 0.62 | 0.67 | 0.447 | 0.706 | 89.43 | 31.0 |
| 13.0 | -0.21 | -0.19 | -0.33 | 0.58 | 0.59 | 0.63 | 0.449 | 0.667 | 87.89 | 29.4 |
| 13.5 | -0.14 | -0.14 | -0.26 | 0.53 | 0.54 | 0.56 | 0.443 | 0.615 | 84.10 | 28.0 |
| 14.0 | -0.06 | -0.06 | -0.19 | 0.49 | 0.45 | 0.50 | 0.439 | 0.545 | 77.30 | 25.8 |
| 14.5 | -0.03 | 0.01 | -0.12 | 0.45 | 0.43 | 0.46 | 0.449 | 0.497 | 73.04 | 23.5 |
| 15.0 | 0.04 | 0.07 | -0.04 | 0.42 | 0.41 | 0.41 | 0.467 | 0.444 | 67.45 | 20.6 |
| 15.5 | 0.09 | 0.12 | 0.00 | 0.40 | 0.40 | 0.40 | 0.488 | 0.410 | 64.33 | 18.1 |
| 16.0 | 0.10 | 0.13 | 0.05 | 0.37 | 0.36 | 0.34 | 0.483 | 0.370 | 59.95 | 17.4 |
| 16.5 | 0.15 | 0.19 | 0.11 | 0.32 | 0.31 | 0.32 | 0.499 | 0.316 | 52.80 | 15.0 |
| 17.0 | 0.21 | 0.26 | 0.17 | 0.28 | 0.27 | 0.28 | 0.531 | 0.262 | 45.15 | 12.1 |
| 17.5 | 0.26 | 0.30 | 0.21 | 0.26 | 0.28 | 0.26 | 0.559 | 0.241 | 42.80 | 10.3 |
| 18.0 | 0.29 | 0.29 | 0.24 | 0.24 | 0.27 | 0.24 | 0.568 | 0.220 | 40.07 | 9.4 |
| 18.5 | 0.32 | 0.35 | 0.29 | 0.22 | 0.23 | 0.21 | 0.595 | 0.183 | 34.28 | 7.7 |
| 19.0 | 0.36 | 0.37 | 0.33 | 0.18 | 0.21 | 0.19 | 0.613 | 0.157 | 30.31 | 6.7 |
| 19.5 | 0.41 | 0.41 | 0.37 | 0.16 | 0.18 | 0.18 | 0.644 | 0.133 | 26.20 | 5.3 |
| 20.0 | 0.45 | 0.45 | 0.41 | 0.15 | 0.16 | 0.15 | 0.671 | 0.114 | 23.05 | 4.3 |
| 20.5 | 0.50 | 0.49 | 0.45 | 0.14 | 0.14 | 0.14 | 0.700 | 0.098 | 20.36 | 3.5 |

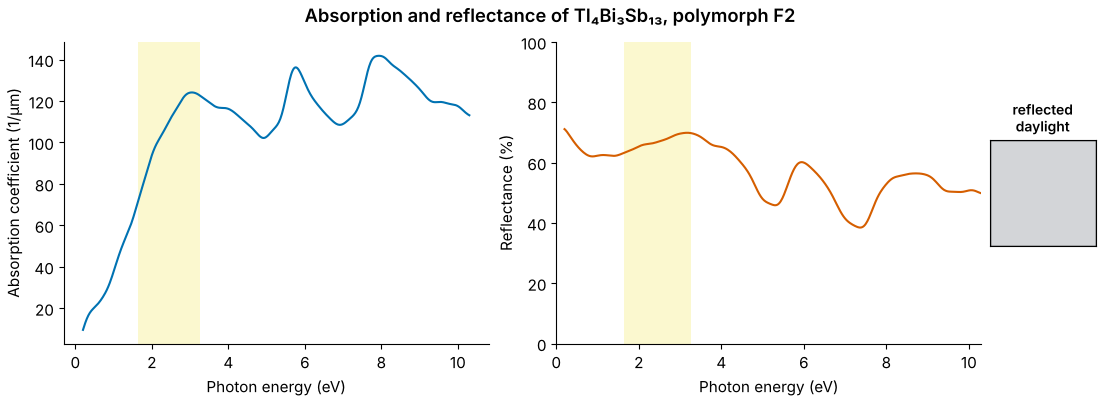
Ordering F2-48 (Cm). The absorption coefficient of the mean permittivity (left), and the reflectance face on as a mean over polarisations, smoothed by 0.05 eV (middle). Yellow marks the visible range. The square is the colour of reflected daylight.

Reflected daylight has the CIELAB coordinates L* 85, a* 0, b* -2, which is light grey.

These are the most prominent peaks of the mean ε₂ between bands below 10 eV, after smoothing by 0.1 eV.

| Energy (eV) | ε₂ |
| --- | --- |
| 5.52 | 5.53 |
| 7.60 | 3.27 |

### Energy loss and films

A fast electron loses energy in proportion to −Im(1/ε), which peaks at a plasmon, where ε₁ passes through zero. A peak at which ε₁ stays far from zero comes from transitions between bands, and the main plasmon can lie above the range shown. Local fields, which are left out, move such peaks.

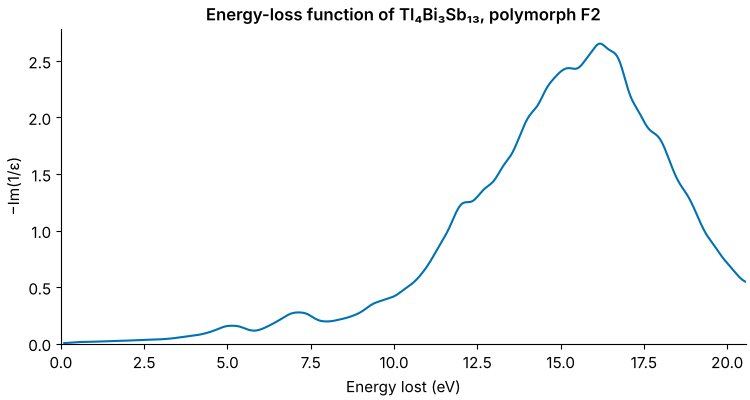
Ordering F2-48 (Cm). The loss function of the mean permittivity, as fast electrons would see it at small angles, smoothed by 0.1 eV.

| Peak (eV) | −Im(1/ε) | ε₁ there | ε₂ there |
| --- | --- | --- | --- |
| 16.18 | 2.65 | 0.11 | 0.33 |



A free-standing film of thickness d passes the share |(1 − r²) e^(iδ) / (1 − r² e^(2iδ))|² of the light, with r = (√ε − 1)/(√ε + 1) and δ = 2π √ε d/λ. The table gives it in %, for the mean permittivity.

| Wavelength (nm) | 5 nm | 20 nm | 50 nm |
| --- | --- | --- | --- |
| 193 | 64.3 | 14.2 | 0.5 |
| 248 | 57.6 | 13.3 | 0.7 |
| 355 | 45.7 | 6.6 | 0.2 |
| 405 | 36.3 | 4.3 | 0.1 |
| 486 | 29.4 | 3.7 | 0.1 |
| 589 | 26.6 | 3.7 | 0.2 |
| 656 | 26.2 | 4.0 | 0.3 |
| 1064 | 34.2 | 7.0 | 1.8 |
| 1550 | 45.6 | 11.4 | 3.5 |
| 2500 | 53.4 | 15.8 | 4.7 |

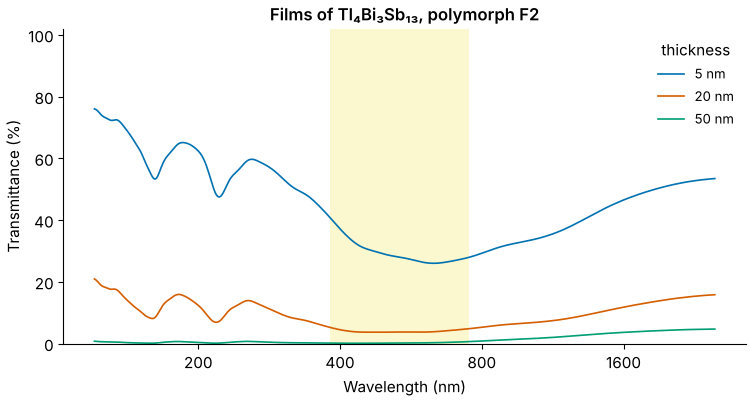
Ordering F2-48 (Cm). The transmittance of free-standing films of fine grains. Yellow marks the visible range.

### Error bars

Each value was found again on each mesh alone. Its error bar is their standard deviation. The meshes are close to each other, and all have the same count along a₂ and a₃, so that covers only part of the sampling's error, and not the smearing, the functional or the assumed damping.

|  | Value | 2×2×2 | 3×2×2 | 4×2×2 | ± |
| --- | --- | --- | --- | --- | --- |
| Plasma energy of the free electrons, as a root mean square (eV) | 0.85 | left out | 0.64 | 1.02 | 0.27 |
| Least principal plasma energy (eV) | 0.22 | left out | 0.16 | 0.26 | 0.07 |
| Greatest principal plasma energy (eV) | 1.39 | left out | 0.97 | 1.71 | 0.52 |
| Reflectance at 193 nm (%) | 54.7 | 57.0 | 53.2 | 53.8 | 2.0 |
| Reflectance at 450 nm (%) | 68.4 | 67.5 | 68.5 | 69.1 | 0.8 |
| Reflectance at 589 nm (%) | 66.0 | 66.7 | 65.2 | 66.0 | 0.7 |
| Reflectance at 1550 nm (%) | 62.2 | 64.4 | 62.0 | 62.1 | 1.4 |

### Limits

Ordering F2-184 (Cm) is left out, because it ran out of time.

The filling is smeared by 0.2 eV, which lowers the plasma energy of a band not much wider than that. The error bars don't cover it.

Along an axis with only two k-points symmetry can cancel the velocity, so VASP's plasma energy along it is probably too low, and a value near zero isn't a result.

The plasma energy isn't converged with the k-mesh, and so neither is the infrared.

n, k, α, the loss function and the films use the plain mean of ε, which is rough wherever ε₁ has unlike signs along the axes.

Further known sources of error: the limited number of empty bands.
